# The electronic properties of each polymorph of Mn2Zn3Cu2Ni2Cl18

The nominal charges in Mn2Zn3Cu2Ni2Cl18 are Mn +2, Zn +2, Cu +2, Ni +2 and Cl -1. A search with a learned interatomic potential found its low states, of which a few were chosen to stand for the rest. The states were relaxed in DFT (VASP 6.6.1, r²SCAN+rVV10, PAW, a cutoff of 600 eV, no spin-orbit coupling and no U), keeping their symmetry. They were picked by the potential's energies, as the lowest states of the close polymorphs and of some unlike ones, with samples of the orderings, so some low states are left out. The relaxations used a coarser k-mesh than the final energies and bands. Spins started parallel, so other magnetic orders weren't tried here. A structure is given by its space group, its conventional cell in Å and degrees, and one atom of each site, with its Wyckoff position and fractional coordinates. Wave vectors and meshes refer to the primitive cell that was calculated, which isn't always the one printed. An atom's neighbours are those within 1.2 times the distance of its nearest, with each distance scaled by the two atoms' covalent radii, and any within the sum of those radii.

The states, with their space group (at a looser tolerance than in the listed structures), their energy in meV per atom above the lowest in DFT and in the learned potential, their volume in Å³/atom, and their r²SCAN+rVV10 gap in eV:
F2-1 (one ordering of polymorph F2), P1: 0.0, +0.3, 20.93, 0.50, spin-polarised
F1-1 (one ordering of polymorph F1), P1: +0.1, 0.0, 20.90, 0.56, spin-polarised
S469 (an ordered state of polymorph F2), P1: +0.5, +0.8, 20.92, 0.67, spin-polarised
F1-589 (an ordering of polymorph F1), P1: +1.8, +1.3, 20.89, 0.24, spin-polarised
S1056 (one ordering of polymorph F2), P1: +2.3, +1.9, 20.94, 0.28, spin-polarised
S1180 (one ordering of polymorph F3), P1: +2.4, +2.1, 20.90, 0.39, spin-polarised
F1-1054 (an ordering of polymorph F1), P1: +2.5, +2.2, 20.99, 0.41, spin-polarised
S1409 (an ordered state), P1: +3.0, +2.5, 20.99, 0.31, spin-polarised
S1393 (an ordered state of polymorph S1409), P1: +3.1, +2.4, 20.92, 0.26, spin-polarised
S1534 (an ordered state of polymorph S1409), P1: +3.2, +2.6, 20.89, 0.28, spin-polarised
F3-279 (an ordering of polymorph F3), P1: +3.9, +3.3, 20.93, 0.25, spin-polarised
F2-932 (an ordering of polymorph F2), P1: +4.2, +3.9, 20.95, 0.26, spin-polarised
S2152 (an ordered state), P1: +4.2, +3.5, 20.90, 0.24, spin-polarised
S2285 (an ordered state of polymorph S1409), P1: +4.3, +3.8, 20.89, 0.33, spin-polarised
S2313 (an ordered state), P1: +4.3, +3.8, 20.97, 0.21, spin-polarised
F3-898 (an ordering of polymorph F3), P1: +4.9, +4.4, 20.91, 0.21, not fully relaxed, spin-polarised
F1-SQS (a special quasirandom structure of polymorph F1), P1: +5.7, +4.8, 20.86, 0.19, spin-polarised
F3-1073 (an ordering of polymorph F3), P1: +5.8, +4.7, 20.91, 0.21, not fully relaxed, spin-polarised
F1-1589 (an ordering of polymorph F1), P1: +7.5, +3.2, 21.07, 0.24, not fully relaxed, spin-polarised
S2923-b (an ordered state of polymorph S2923), P1: +15.4, +13.7, 21.11, 0.30, spin-polarised
S2873 (an ordered state), P1: +18.4, +17.8, 21.26, 0.03, spin-polarised
S2882 (an ordered state), P1: +24.7, +20.0, 30.16, 0.21, spin-polarised
S2904 (an ordered state), P1: +28.4, +24.3, 20.40, 0.29, spin-polarised
S2923-a (an ordered state of polymorph S2923), P1: +37.1, +34.3, 21.35, 0.04, spin-polarised
A state whose name ends in a letter was picked for DFT after the first search, and isn't in the final list of states.

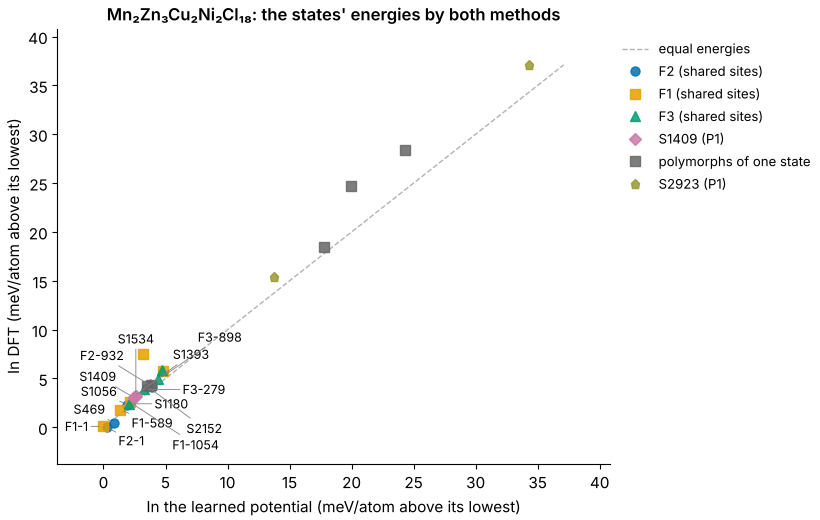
The static energies of the 24 states calculated in r²SCAN+rVV10 against the learned potential's, by polymorph. DFT puts F2-1 lowest, and the potential's lowest of these, F1-1, 0.1 meV/atom above it. After a common shift the two differ by 1.4 meV/atom, as a root mean square.

## Each polymorph's properties

Each polymorph has its own properties, averaged over its own orderings and no others. An ordering's share is the potential's, for all the orderings that it stands for, times the Boltzmann factor of what DFT changes in the energy of its cell. Where one ordering's DFT energy is rough, its polymorph keeps the potential's shares, and DFT moves no weight. An error of 1 meV per atom in a large cell is several kT, so DFT's shares can fall on one ordering by chance, and the average under the potential's own shares follows in brackets. The spread is that over the orderings. The polymorphs' properties are for static structures, with no thermal expansion and no shift of the gap by vibrations.

Polymorph F2 at 100 K: S469 95%, F2-1 4.6%. That is 1.1 effective orderings, and DFT moved 4.7% of the weight.
volume: 20.92 Å³/atom, spread 0.00 (20.92)
r²SCAN+rVV10 gap: 0.663 eV, spread 0.036 (0.648)
r²SCAN+rVV10 direct gap: 0.847 eV, spread 0.008 (0.845)
net moment: 0.593 μB/atom
mean inverse hole mass: 0.12 per electron mass, spread 0.07 (0.13)
mean inverse electron mass: 0.05 per electron mass, spread 0.01 (0.05)

Polymorph F2 at 200 K: S469 95%, S1056 3.9%, F2-1 1.1%. That is 1.1 effective orderings, and DFT moved 27% of the weight.
volume: 20.92 Å³/atom, spread 0.01 (20.92)
r²SCAN+rVV10 gap: 0.652 eV, spread 0.081 (0.547)
r²SCAN+rVV10 direct gap: 0.847 eV, spread 0.007 (0.839)
net moment: 0.593 μB/atom, spread 0.000 (0.593)
mean inverse hole mass: 0.11 per electron mass, spread 0.05 (0.17)
mean inverse electron mass: 0.05 per electron mass, spread 0.01 (0.07)

Polymorph F2 at 300 K: S469 75%, S1056 18%, F2-932 6.1%. That is 1.7 effective orderings, and DFT moved 35% of the weight.
volume: 20.92 Å³/atom, spread 0.01 (20.93)
r²SCAN+rVV10 gap: 0.573 eV, spread 0.171 (0.436)
r²SCAN+rVV10 direct gap: 0.840 eV, spread 0.017 (0.829)
net moment: 0.593 μB/atom, spread 0.000 (0.593)
mean inverse hole mass: 0.15 per electron mass, spread 0.08 (0.21)
mean inverse electron mass: 0.06 per electron mass, spread 0.02 (0.08)

Polymorph F2 at 450 K: S469 38%, S1056 32%, F2-932 29%. That is 3.0 effective orderings, and DFT moved 19% of the weight.
volume: 20.93 Å³/atom, spread 0.02 (20.94)
r²SCAN+rVV10 gap: 0.422 eV, spread 0.196 (0.346)
r²SCAN+rVV10 direct gap: 0.822 eV, spread 0.025 (0.816)
net moment: 0.592 μB/atom, spread 0.000 (0.592)
mean inverse hole mass: 0.19 per electron mass, spread 0.09 (0.22)
mean inverse electron mass: 0.07 per electron mass, spread 0.03 (0.08)

Polymorph F2 at 600 K: F2-932 49%, S1056 31%, S469 19%. That is 2.6 effective orderings, and DFT moved 8.7% of the weight.
volume: 20.94 Å³/atom, spread 0.01 (20.94)
r²SCAN+rVV10 gap: 0.343 eV, spread 0.161 (0.309)
r²SCAN+rVV10 direct gap: 0.810 eV, spread 0.024 (0.807)
net moment: 0.592 μB/atom, spread 0.001 (0.592)
mean inverse hole mass: 0.20 per electron mass, spread 0.08 (0.22)
mean inverse electron mass: 0.07 per electron mass, spread 0.03 (0.07)

Polymorph F2 at 750 K: F2-932 62%, S1056 27%, S469 11%. That is 2.1 effective orderings, and DFT moved 4.4% of the weight.
volume: 20.95 Å³/atom, spread 0.01 (20.95)
r²SCAN+rVV10 gap: 0.309 eV, spread 0.129 (0.291)
r²SCAN+rVV10 direct gap: 0.804 eV, spread 0.022 (0.803)
net moment: 0.592 μB/atom, spread 0.001 (0.592)
mean inverse hole mass: 0.20 per electron mass, spread 0.07 (0.21)
mean inverse electron mass: 0.06 per electron mass, spread 0.03 (0.07)

Polymorph F2 at 900 K: F2-932 69%, S1056 24%, S469 7.5%. That is 1.9 effective orderings, and DFT moved 2.6% of the weight.
volume: 20.95 Å³/atom, spread 0.01 (20.95)
r²SCAN+rVV10 gap: 0.292 eV, spread 0.108 (0.282)
r²SCAN+rVV10 direct gap: 0.801 eV, spread 0.020 (0.800)
net moment: 0.592 μB/atom, spread 0.000 (0.592)
mean inverse hole mass: 0.20 per electron mass, spread 0.06 (0.21)
mean inverse electron mass: 0.06 per electron mass, spread 0.03 (0.06)

Polymorph F2 at 1050 K: F2-932 74%, S1056 21%, S469 5.5%. That is 1.7 effective orderings, and DFT moved 1.7% of the weight.
volume: 20.95 Å³/atom, spread 0.01 (20.95)
r²SCAN+rVV10 gap: 0.283 eV, spread 0.094 (0.277)
r²SCAN+rVV10 direct gap: 0.799 eV, spread 0.018 (0.798)
net moment: 0.592 μB/atom, spread 0.000 (0.592)
mean inverse hole mass: 0.20 per electron mass, spread 0.06 (0.20)
mean inverse electron mass: 0.06 per electron mass, spread 0.03 (0.06)

Polymorph F2 at 1200 K: F2-932 77%, S1056 19%, S469 4.3%. That is 1.6 effective orderings, and DFT moved 1.3% of the weight.
volume: 20.95 Å³/atom, spread 0.01 (20.95)
r²SCAN+rVV10 gap: 0.278 eV, spread 0.083 (0.273)
r²SCAN+rVV10 direct gap: 0.797 eV, spread 0.017 (0.797)
net moment: 0.592 μB/atom, spread 0.000 (0.592)
mean inverse hole mass: 0.20 per electron mass, spread 0.06 (0.20)
mean inverse electron mass: 0.06 per electron mass, spread 0.03 (0.06)

Polymorph F2 at 1500 K: F2-932 81%, S1056 16%, S469 3.0%. That is 1.5 effective orderings, and DFT moved 0.9% of the weight.
volume: 20.95 Å³/atom, spread 0.01 (20.95)
r²SCAN+rVV10 gap: 0.272 eV, spread 0.070 (0.269)
r²SCAN+rVV10 direct gap: 0.795 eV, spread 0.016 (0.795)
net moment: 0.592 μB/atom, spread 0.000 (0.592)
mean inverse hole mass: 0.19 per electron mass, spread 0.05 (0.20)
mean inverse electron mass: 0.06 per electron mass, spread 0.02 (0.06)

Polymorph F2 at 1800 K: F2-932 83%, S1056 14%, S469 2.3%. That is 1.4 effective orderings, and DFT moved 0.7% of the weight.
volume: 20.95 Å³/atom, spread 0.01 (20.95)
r²SCAN+rVV10 gap: 0.269 eV, spread 0.062 (0.267)
r²SCAN+rVV10 direct gap: 0.794 eV, spread 0.015 (0.794)
net moment: 0.592 μB/atom, spread 0.000 (0.592)
mean inverse hole mass: 0.19 per electron mass, spread 0.05 (0.19)
mean inverse electron mass: 0.06 per electron mass, spread 0.02 (0.06)

Polymorph F1 at 100 K: F1-1 74%, F1-589 25%. That is 1.6 effective orderings, and the weights are the potential's.
volume: 20.90 Å³/atom, spread 0.01 (20.90)
r²SCAN+rVV10 gap: 0.475 eV, spread 0.137 (0.475)
r²SCAN+rVV10 direct gap: 0.805 eV, spread 0.020 (0.805)
net moment: 0.593 μB/atom, spread 0.001 (0.593)
mean inverse hole mass: 0.35 per electron mass, spread 0.16 (0.35)
mean inverse electron mass: 0.01 per electron mass, spread 0.00 (0.01)

Polymorph F1 at 200 K: F1-589 57%, F1-1 34%, F1-1054 7.2%, F1-1589 1.3%. That is 2.2 effective orderings, and the weights are the potential's.
volume: 20.90 Å³/atom, spread 0.03 (20.90)
r²SCAN+rVV10 gap: 0.361 eV, spread 0.147 (0.361)
r²SCAN+rVV10 direct gap: 0.767 eV, spread 0.087 (0.767)
net moment: 0.590 μB/atom, spread 0.010 (0.590)
mean inverse hole mass: 0.21 per electron mass, spread 0.17 (0.21)
mean inverse electron mass: 0.01 per electron mass, spread 0.01 (0.01)

Polymorph F1 at 300 K: F1-589 53%, F1-1054 19%, F1-1 17%, F1-1589 11%. That is 2.8 effective orderings, and the weights are the potential's.
volume: 20.93 Å³/atom, spread 0.06 (20.93)
r²SCAN+rVV10 gap: 0.325 eV, spread 0.121 (0.325)
r²SCAN+rVV10 direct gap: 0.716 eV, spread 0.125 (0.716)
net moment: 0.586 μB/atom, spread 0.014 (0.586)
mean inverse hole mass: 0.18 per electron mass, spread 0.13 (0.18)
mean inverse electron mass: 0.02 per electron mass, spread 0.02 (0.02)

Polymorph F1 at 450 K: F1-1589 36%, F1-589 34%, F1-1054 23%, F1-1 6.6%. That is 3.3 effective orderings, and the weights are the potential's.
volume: 20.98 Å³/atom, spread 0.08 (20.98)
r²SCAN+rVV10 gap: 0.300 eV, spread 0.097 (0.300)
r²SCAN+rVV10 direct gap: 0.676 eV, spread 0.123 (0.676)
net moment: 0.584 μB/atom, spread 0.015 (0.584)
mean inverse hole mass: 0.19 per electron mass, spread 0.10 (0.19)
mean inverse electron mass: 0.03 per electron mass, spread 0.02 (0.03)

Polymorph F1 at 600 K: F1-1589 56%, F1-589 21%, F1-1054 20%, F1-1 3.2%. That is 2.5 effective orderings, and the weights are the potential's.
volume: 21.01 Å³/atom, spread 0.08 (21.01)
r²SCAN+rVV10 gap: 0.284 eV, spread 0.083 (0.284)
r²SCAN+rVV10 direct gap: 0.667 eV, spread 0.108 (0.667)
net moment: 0.585 μB/atom, spread 0.015 (0.585)
mean inverse hole mass: 0.20 per electron mass, spread 0.07 (0.20)
mean inverse electron mass: 0.04 per electron mass, spread 0.02 (0.04)

Polymorph F1 at 750 K: F1-1589 68%, F1-1054 16%, F1-589 14%, F1-1 1.8%. That is 2.0 effective orderings, and the weights are the potential's.
volume: 21.03 Å³/atom, spread 0.07 (21.03)
r²SCAN+rVV10 gap: 0.273 eV, spread 0.073 (0.273)
r²SCAN+rVV10 direct gap: 0.667 eV, spread 0.095 (0.667)
net moment: 0.586 μB/atom, spread 0.013 (0.586)
mean inverse hole mass: 0.21 per electron mass, spread 0.06 (0.21)
mean inverse electron mass: 0.05 per electron mass, spread 0.02 (0.05)

Polymorph F1 at 900 K: F1-1589 75%, F1-1054 14%, F1-589 10%, F1-1 1.2%. That is 1.7 effective orderings, and the weights are the potential's.
volume: 21.04 Å³/atom, spread 0.06 (21.04)
r²SCAN+rVV10 gap: 0.267 eV, spread 0.066 (0.267)
r²SCAN+rVV10 direct gap: 0.669 eV, spread 0.086 (0.669)
net moment: 0.587 μB/atom, spread 0.012 (0.587)
mean inverse hole mass: 0.21 per electron mass, spread 0.05 (0.21)
mean inverse electron mass: 0.05 per electron mass, spread 0.02 (0.05)

Polymorph F1 at 1050 K: F1-1589 79%, F1-1054 12%, F1-589 8.1%. That is 1.5 effective orderings, and the weights are the potential's.
volume: 21.05 Å³/atom, spread 0.06 (21.05)
r²SCAN+rVV10 gap: 0.263 eV, spread 0.060 (0.263)
r²SCAN+rVV10 direct gap: 0.671 eV, spread 0.080 (0.671)
net moment: 0.587 μB/atom, spread 0.012 (0.587)
mean inverse hole mass: 0.21 per electron mass, spread 0.04 (0.21)
mean inverse electron mass: 0.05 per electron mass, spread 0.01 (0.05)

Polymorph F1 at 1200 K: F1-1589 82%, F1-1054 10%, F1-589 6.6%. That is 1.4 effective orderings, and the weights are the potential's.
volume: 21.05 Å³/atom, spread 0.05 (21.05)
r²SCAN+rVV10 gap: 0.260 eV, spread 0.056 (0.260)
r²SCAN+rVV10 direct gap: 0.673 eV, spread 0.074 (0.673)
net moment: 0.588 μB/atom, spread 0.011 (0.588)
mean inverse hole mass: 0.21 per electron mass, spread 0.04 (0.21)
mean inverse electron mass: 0.05 per electron mass, spread 0.01 (0.05)

Polymorph F1 at 1500 K: F1-1589 86%, F1-1054 8.5%, F1-589 5.0%. That is 1.3 effective orderings, and the weights are the potential's.
volume: 21.06 Å³/atom, spread 0.05 (21.06)
r²SCAN+rVV10 gap: 0.256 eV, spread 0.051 (0.256)
r²SCAN+rVV10 direct gap: 0.675 eV, spread 0.067 (0.675)
net moment: 0.588 μB/atom, spread 0.010 (0.588)
mean inverse hole mass: 0.21 per electron mass, spread 0.04 (0.21)
mean inverse electron mass: 0.05 per electron mass, spread 0.01 (0.05)

Polymorph F1 at 1800 K: F1-1589 88%, F1-1054 7.4%, F1-589 4.1%. That is 1.3 effective orderings, and the weights are the potential's.
volume: 21.06 Å³/atom, spread 0.04 (21.06)
r²SCAN+rVV10 gap: 0.254 eV, spread 0.047 (0.254)
r²SCAN+rVV10 direct gap: 0.676 eV, spread 0.063 (0.676)
net moment: 0.589 μB/atom, spread 0.009 (0.589)
mean inverse hole mass: 0.22 per electron mass, spread 0.03 (0.22)
mean inverse electron mass: 0.05 per electron mass, spread 0.01 (0.05)

Polymorph F3 at 100 K: S1180 82%, F3-279 18%. That is 1.4 effective orderings, and the weights are the potential's.
volume: 20.90 Å³/atom, spread 0.01 (20.90)
r²SCAN+rVV10 gap: 0.362 eV, spread 0.053 (0.362)
r²SCAN+rVV10 direct gap: 0.848 eV, spread 0.059 (0.848)
net moment: 0.593 μB/atom
mean inverse hole mass: 0.23 per electron mass, spread 0.01 (0.23)
mean inverse electron mass: 0.01 per electron mass, spread 0.02 (0.01)

Polymorph F3 at 200 K: F3-279 53%, S1180 40%, F3-898 6.6%. That is 2.3 effective orderings, and the weights are the potential's.
volume: 20.92 Å³/atom, spread 0.01 (20.92)
r²SCAN+rVV10 gap: 0.301 eV, spread 0.071 (0.301)
r²SCAN+rVV10 direct gap: 0.788 eV, spread 0.073 (0.788)
net moment: 0.593 μB/atom, spread 0.000 (0.593)
mean inverse hole mass: 0.22 per electron mass, spread 0.04 (0.22)
mean inverse electron mass: 0.03 per electron mass, spread 0.03 (0.03)

Polymorph F3 at 300 K: F3-279 54%, S1180 20%, F3-898 20%, F3-1073 5.9%. That is 2.6 effective orderings, and the weights are the potential's.
volume: 20.92 Å³/atom, spread 0.01 (20.92)
r²SCAN+rVV10 gap: 0.267 eV, spread 0.062 (0.267)
r²SCAN+rVV10 direct gap: 0.769 eV, spread 0.060 (0.769)
net moment: 0.592 μB/atom, spread 0.001 (0.592)
mean inverse hole mass: 0.22 per electron mass, spread 0.07 (0.22)
mean inverse electron mass: 0.05 per electron mass, spread 0.04 (0.05)

Polymorph F3 at 450 K: F3-279 43%, F3-898 30%, F3-1073 17%, S1180 9.4%. That is 3.2 effective orderings, and the weights are the potential's.
volume: 20.92 Å³/atom, spread 0.01 (20.92)
r²SCAN+rVV10 gap: 0.244 eV, spread 0.049 (0.244)
r²SCAN+rVV10 direct gap: 0.769 eV, spread 0.050 (0.769)
net moment: 0.592 μB/atom, spread 0.001 (0.592)
mean inverse hole mass: 0.21 per electron mass, spread 0.09 (0.21)
mean inverse electron mass: 0.07 per electron mass, spread 0.03 (0.07)

Polymorph F3 at 600 K: F3-279 34%, F3-898 33%, F3-1073 27%, S1180 5.6%. That is 3.3 effective orderings, and the weights are the potential's.
volume: 20.92 Å³/atom, spread 0.01 (20.92)
r²SCAN+rVV10 gap: 0.234 eV, spread 0.041 (0.234)
r²SCAN+rVV10 direct gap: 0.774 eV, spread 0.045 (0.774)
net moment: 0.592 μB/atom, spread 0.001 (0.592)
mean inverse hole mass: 0.20 per electron mass, spread 0.11 (0.20)
mean inverse electron mass: 0.07 per electron mass, spread 0.03 (0.07)

Polymorph F3 at 750 K: F3-1073 35%, F3-898 33%, F3-279 28%, S1180 3.9%. That is 3.2 effective orderings, and the weights are the potential's.
volume: 20.92 Å³/atom, spread 0.01 (20.92)
r²SCAN+rVV10 gap: 0.229 eV, spread 0.036 (0.229)
r²SCAN+rVV10 direct gap: 0.779 eV, spread 0.043 (0.779)
net moment: 0.591 μB/atom, spread 0.001 (0.591)
mean inverse hole mass: 0.19 per electron mass, spread 0.12 (0.19)
mean inverse electron mass: 0.08 per electron mass, spread 0.03 (0.08)

Polymorph F3 at 900 K: F3-1073 40%, F3-898 32%, F3-279 25%, S1180 3.0%. That is 3.1 effective orderings, and the weights are the potential's.
volume: 20.92 Å³/atom, spread 0.01 (20.92)
r²SCAN+rVV10 gap: 0.226 eV, spread 0.033 (0.226)
r²SCAN+rVV10 direct gap: 0.782 eV, spread 0.041 (0.782)
net moment: 0.591 μB/atom, spread 0.001 (0.591)
mean inverse hole mass: 0.18 per electron mass, spread 0.12 (0.18)
mean inverse electron mass: 0.08 per electron mass, spread 0.03 (0.08)

Polymorph F3 at 1050 K: F3-1073 44%, F3-898 32%, F3-279 22%, S1180 2.5%. That is 2.9 effective orderings, and the weights are the potential's.
volume: 20.92 Å³/atom, spread 0.01 (20.92)
r²SCAN+rVV10 gap: 0.224 eV, spread 0.030 (0.224)
r²SCAN+rVV10 direct gap: 0.785 eV, spread 0.040 (0.785)
net moment: 0.591 μB/atom, spread 0.001 (0.591)
mean inverse hole mass: 0.17 per electron mass, spread 0.12 (0.17)
mean inverse electron mass: 0.08 per electron mass, spread 0.03 (0.08)

Polymorph F3 at 1200 K: F3-1073 47%, F3-898 31%, F3-279 20%, S1180 2.1%. That is 2.8 effective orderings, and the weights are the potential's.
volume: 20.92 Å³/atom, spread 0.01 (20.92)
r²SCAN+rVV10 gap: 0.223 eV, spread 0.028 (0.223)
r²SCAN+rVV10 direct gap: 0.787 eV, spread 0.039 (0.787)
net moment: 0.591 μB/atom, spread 0.001 (0.591)
mean inverse hole mass: 0.16 per electron mass, spread 0.12 (0.16)
mean inverse electron mass: 0.08 per electron mass, spread 0.03 (0.08)

Polymorph F3 at 1500 K: F3-1073 52%, F3-898 29%, F3-279 17%, S1180 1.7%. That is 2.6 effective orderings, and the weights are the potential's.
volume: 20.92 Å³/atom, spread 0.01 (20.92)
r²SCAN+rVV10 gap: 0.221 eV, spread 0.026 (0.221)
r²SCAN+rVV10 direct gap: 0.790 eV, spread 0.038 (0.790)
net moment: 0.591 μB/atom, spread 0.001 (0.591)
mean inverse hole mass: 0.15 per electron mass, spread 0.13 (0.15)
mean inverse electron mass: 0.08 per electron mass, spread 0.03 (0.08)

Polymorph F3 at 1800 K: F3-1073 55%, F3-898 28%, F3-279 16%, S1180 1.4%. That is 2.5 effective orderings, and the weights are the potential's.
volume: 20.92 Å³/atom, spread 0.01 (20.92)
r²SCAN+rVV10 gap: 0.220 eV, spread 0.024 (0.220)
r²SCAN+rVV10 direct gap: 0.792 eV, spread 0.037 (0.792)
net moment: 0.591 μB/atom, spread 0.001 (0.591)
mean inverse hole mass: 0.15 per electron mass, spread 0.13 (0.15)
mean inverse electron mass: 0.08 per electron mass, spread 0.02 (0.08)

Polymorph S1409, which is taken as one ordered structure:
volume: 20.99 Å³/atom
r²SCAN+rVV10 gap: 0.311 eV
r²SCAN+rVV10 direct gap: 0.818 eV
net moment: 0.593 μB/atom
mean inverse hole mass: 0.20 per electron mass
mean inverse electron mass: 0.08 per electron mass

Polymorph S2152, which is taken as one ordered structure:
volume: 20.90 Å³/atom
r²SCAN+rVV10 gap: 0.236 eV
r²SCAN+rVV10 direct gap: 0.797 eV
net moment: 0.593 μB/atom
mean inverse hole mass: 0.23 per electron mass
mean inverse electron mass: 0.06 per electron mass

Polymorph S2313, which is taken as one ordered structure:
volume: 20.97 Å³/atom
r²SCAN+rVV10 gap: 0.210 eV
r²SCAN+rVV10 direct gap: 0.856 eV
net moment: 0.593 μB/atom
mean inverse hole mass: 0.19 per electron mass
mean inverse electron mass: 0.14 per electron mass

Polymorph S2923, which is taken as one ordered structure, from its state S2923-a:
volume: 21.35 Å³/atom
r²SCAN+rVV10 gap: 0.037 eV
r²SCAN+rVV10 direct gap: 0.837 eV
net moment: 0.591 μB/atom
mean inverse hole mass: 0.08 per electron mass
mean inverse electron mass: 0.06 per electron mass

Polymorph S2873, which is taken as one ordered structure:
volume: 21.26 Å³/atom
r²SCAN+rVV10 gap: 0.032 eV
r²SCAN+rVV10 direct gap: 0.774 eV
net moment: 0.590 μB/atom
mean inverse hole mass: 0.20 per electron mass
mean inverse electron mass: 0.09 per electron mass

Polymorph S2882, which is taken as one ordered structure:
volume: 30.16 Å³/atom
r²SCAN+rVV10 gap: 0.206 eV
r²SCAN+rVV10 direct gap: 0.748 eV
net moment: 0.593 μB/atom
mean inverse hole mass: 0.19 per electron mass
mean inverse electron mass: 0.12 per electron mass

Polymorph S2904, which is taken as one ordered structure:
volume: 20.40 Å³/atom
r²SCAN+rVV10 gap: 0.287 eV
r²SCAN+rVV10 direct gap: 0.930 eV
net moment: 0.593 μB/atom
mean inverse hole mass: 0.40 per electron mass
mean inverse electron mass: 0.15 per electron mass

The average r²SCAN+rVV10 gap of polymorph F2 at 300 K, as each ordering's share times its value:
S469: 0.7516 × 0.671 = 0.5042
S1056: 0.1825 × 0.279 = 0.0510
F2-932: 0.0612 × 0.256 = 0.0156
F2-1: 0.0048 × 0.501 = 0.0024
The sum is 0.5732 over shares of 1.0001, which gives 0.573 eV.

The average r²SCAN+rVV10 gap of polymorph F2 at 900 K, as each ordering's share times its value:
F2-932: 0.6886 × 0.256 = 0.1760
S1056: 0.2363 × 0.279 = 0.0660
S469: 0.0748 × 0.671 = 0.0502
The sum is 0.2922 over shares of 0.9997, which gives 0.292 eV.

The average r²SCAN+rVV10 gap of polymorph F1 at 300 K, as each ordering's share times its value:
F1-589: 0.5338 × 0.241 = 0.1288
F1-1054: 0.1876 × 0.407 = 0.0764
F1-1: 0.1681 × 0.556 = 0.0934
F1-1589: 0.1105 × 0.240 = 0.0265
The sum is 0.3251 over shares of 1.0000, which gives 0.325 eV.

The average r²SCAN+rVV10 gap of polymorph F1 at 900 K, as each ordering's share times its value:
F1-1589: 0.7484 × 0.240 = 0.1798
F1-1054: 0.1364 × 0.407 = 0.0556
F1-589: 0.1031 × 0.241 = 0.0249
F1-1: 0.0121 × 0.556 = 0.0067
The sum is 0.2669 over shares of 1.0000, which gives 0.267 eV.

The average r²SCAN+rVV10 gap of polymorph F3 at 300 K, as each ordering's share times its value:
F3-279: 0.5425 × 0.249 = 0.1350
S1180: 0.2009 × 0.387 = 0.0778
F3-898: 0.1979 × 0.212 = 0.0420
F3-1073: 0.0588 × 0.212 = 0.0124
The sum is 0.2673 over shares of 1.0001, which gives 0.267 eV.

The average r²SCAN+rVV10 gap of polymorph F3 at 900 K, as each ordering's share times its value:
F3-1073: 0.3998 × 0.212 = 0.0846
F3-898: 0.3247 × 0.212 = 0.0689
F3-279: 0.2453 × 0.249 = 0.0611
S1180: 0.0302 × 0.387 = 0.0117
The sum is 0.2263 over shares of 1.0000, which gives 0.226 eV.

The mean density of states of polymorph F2 at 300 K, per eV and atom, every 0.2 eV from -8 eV, with each ordering's valence top or Fermi level at 0:
0.00 0.00 0.00 0.00 0.00 0.00 0.02 0.40 1.58 2.03 1.35 0.26 0.28 0.62 0.79 0.97 1.10 1.13 1.02 0.92 0.79 0.96 1.05 1.10 1.20 1.35 1.42 1.34 1.47 1.50 1.41 1.48 1.49 1.14 0.98 0.75 0.46 0.32 0.36 0.43 0.24 0.04 0.06 0.09 0.15 0.05 0.00 0.00 0.01 0.16 0.42 0.13 0.02 0.00 0.00 0.04 0.17 0.25 0.24 0.24 0.20 0.24 0.54 0.61 0.34 0.10 0.01 0.04 0.12 0.20 0.32

The mean density of states of polymorph F2 at 900 K, per eV and atom, every 0.2 eV from -8 eV, with each ordering's valence top or Fermi level at 0:
0.00 0.00 0.00 0.00 0.00 0.00 0.06 1.17 2.15 1.76 0.42 0.24 0.50 0.79 0.94 1.11 1.13 1.06 0.92 0.82 0.88 1.00 1.09 1.17 1.35 1.43 1.43 1.45 1.45 1.35 1.44 1.53 1.28 1.04 0.85 0.60 0.34 0.26 0.32 0.24 0.15 0.11 0.21 0.03 0.01 0.00 0.00 0.00 0.08 0.39 0.24 0.02 0.00 0.00 0.00 0.08 0.19 0.32 0.33 0.17 0.12 0.44 0.61 0.48 0.20 0.03 0.04 0.09 0.20 0.32 0.41

The mean density of states of polymorph F1 at 300 K, per eV and atom, every 0.2 eV from -8 eV, with each ordering's valence top or Fermi level at 0:
0.00 0.00 0.00 0.00 0.00 0.00 0.17 1.20 1.89 1.73 0.56 0.25 0.52 0.74 0.88 1.04 1.08 1.11 0.92 0.83 0.92 1.01 1.05 1.19 1.35 1.36 1.36 1.46 1.47 1.35 1.48 1.55 1.26 1.08 0.81 0.63 0.39 0.26 0.33 0.33 0.13 0.07 0.15 0.12 0.04 0.01 0.00 0.00 0.06 0.36 0.26 0.05 0.01 0.00 0.00 0.03 0.18 0.36 0.38 0.13 0.08 0.43 0.66 0.48 0.19 0.03 0.01 0.07 0.17 0.32 0.40 0.43 0.39 0.33 0.38 0.49 0.55 0.54 0.48 0.41 0.39 0.43

The mean density of states of polymorph F1 at 900 K, per eV and atom, every 0.2 eV from -8 eV, with each ordering's valence top or Fermi level at 0:
0.00 0.00 0.00 0.00 0.00 0.00 0.04 0.78 2.15 2.01 0.56 0.17 0.50 0.74 0.92 1.08 1.06 1.11 0.95 0.81 0.87 0.99 1.03 1.20 1.43 1.43 1.38 1.44 1.44 1.33 1.37 1.47 1.40 1.22 0.82 0.61 0.34 0.23 0.30 0.32 0.17 0.13 0.19 0.05 0.00 0.00 0.00 0.00 0.05 0.41 0.27 0.02 0.00 0.00 0.00 0.01 0.13 0.38 0.46 0.12 0.04 0.34 0.69 0.52 0.24 0.03 0.02 0.09 0.20 0.34 0.39 0.40 0.37 0.29 0.35 0.49 0.57 0.56 0.48 0.42 0.37 0.42

The mean density of states of polymorph F3 at 300 K, per eV and atom, every 0.2 eV from -8 eV, with each ordering's valence top or Fermi level at 0:
0.00 0.00 0.00 0.00 0.00 0.00 0.05 1.08 2.32 1.80 0.33 0.22 0.52 0.70 0.93 1.12 1.17 1.08 0.90 0.81 0.90 0.95 1.08 1.23 1.38 1.42 1.37 1.45 1.49 1.30 1.43 1.54 1.32 1.04 0.85 0.60 0.33 0.26 0.31 0.31 0.13 0.08 0.20 0.09 0.00 0.00 0.00 0.00 0.06 0.45 0.22 0.01 0.00 0.00 0.00 0.02 0.19 0.38 0.37 0.15 0.07 0.43 0.68 0.49 0.18 0.01 0.02 0.08 0.20 0.32 0.41

The mean density of states of polymorph F3 at 900 K, per eV and atom, every 0.2 eV from -8 eV, with each ordering's valence top or Fermi level at 0:
0.00 0.00 0.00 0.00 0.00 0.00 0.06 1.16 2.34 1.74 0.28 0.25 0.53 0.72 0.97 1.15 1.16 1.05 0.88 0.82 0.90 0.95 1.10 1.26 1.38 1.40 1.41 1.46 1.47 1.31 1.40 1.52 1.28 1.08 0.83 0.57 0.30 0.27 0.31 0.28 0.13 0.14 0.18 0.04 0.00 0.00 0.00 0.00 0.09 0.46 0.19 0.01 0.00 0.00 0.00 0.03 0.23 0.38 0.32 0.14 0.08 0.48 0.67 0.46 0.17 0.01 0.02 0.09 0.22 0.36 0.41

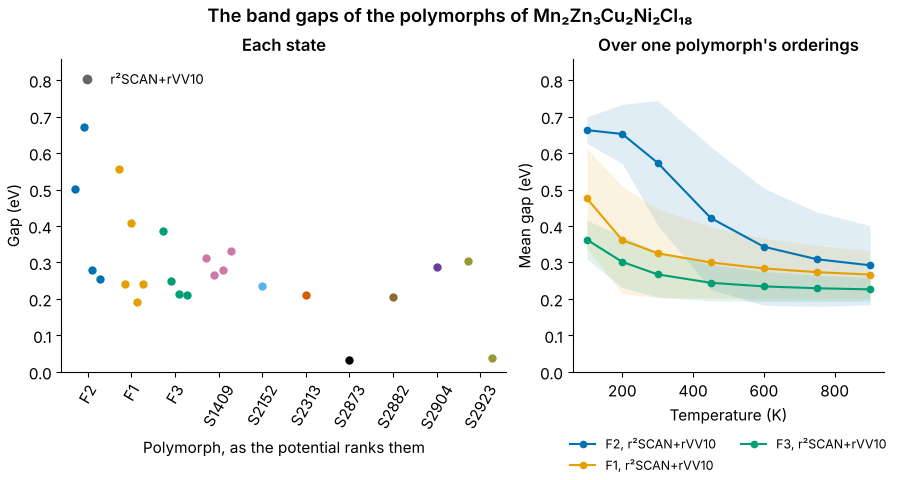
Left, the gaps of each polymorph's states that have DFT; in r²SCAN+rVV10 F2 has 0.26 to 0.67 eV. Right, each polymorph with shared sites averaged over its own static orderings alone, with their spread shaded. In r²SCAN+rVV10 F2 has 0.57 eV at 300 K and 0.29 at 900 K; F1 has 0.33 eV at 300 K and 0.27 at 900 K; F3 has 0.27 eV at 300 K and 0.23 at 900 K.

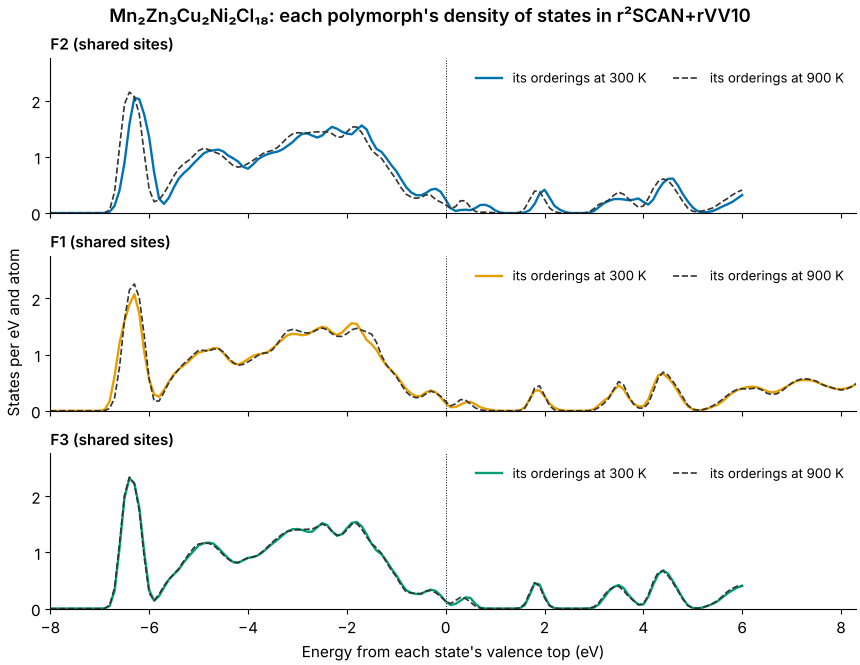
The density of states of F2, F1 and F3, the lowest 3 polymorphs in the potential at 300 K that have DFT. F2, F1 and F3 are each averaged over its own static orderings, as weighted at 300 and 900 K. Each state's valence top is put at 0, and each is smeared by 0.1 eV.
